# Isotope shifts of the vibrations: TiXeO3, polymorph S7

The nominal charges in TiXeO3 are Ti +4, Xe +2 and O -2.

The modes are from r²SCAN+rVV10, in our DFT code. The log of the vibrations tells of the spins. The mode at 3 cm⁻¹ (A) can't be told from zero, as the noise in the force constants is worth up to 5 cm⁻¹ there. Such modes are left out below.

Changing an isotope changes the masses and leaves the force constants alone, so the shifts show which atoms each line belongs to. The dynamical matrix was built again from the force constants that were calculated for the vibrations at Γ, with each of the elements below in turn given another mass, and modes were paired by the overlap of their eigenvectors. A star marks a pair whose squared overlap is under 0.7, where the new mass mixes neighbouring modes and the shift means little. The masses are physical constants.

| Element | Usual mass (amu) | Substituted mass (amu) |
| --- | --- | --- |
| O | 15.999 | 17.999 |
| Ti | 47.867 | 49.945 |

| cm⁻¹ | Symmetry | O's share (%), and shift with ¹⁸O (cm⁻¹) | Ti's share (%), and shift with ⁵⁰Ti (cm⁻¹) |
| --- | --- | --- | --- |
| 9.8 | A | 3, -0.02 | 0, 0.00 |
| 13.3 | A | 19, -0.15 | 11, -0.03 |
| 15.1 | A | 7, -0.07 | 0, 0.00 |
| 16.3 | A | 19, -0.21 | 0, 0.00 |
| 17.2 | A | 10, -0.11 | 1, 0.00 |
| 19.7 | A | 34, -0.47 | 1, 0.00 |
| 20.2 | A | 27, -0.28 | 1, -0.01 |
| 21.6 | A | 13, -0.21 | 1, -0.01 |
| 22.4 | A | 25, -0.35 | 2, -0.01 |
| 22.7 | A | 15, -0.16 | 3, -0.01 |
| 23.4 | A | 19, -0.27 | 1, -0.01 |
| 24.7 | A | 16, -0.26 | 2, -0.01 |
| 25.4 | A | 19, -0.29 | 9, -0.05 |
| 25.8 | A | 11, -0.17 | 3, -0.02 |
| 26.9 | A | 13, -0.22 | 13, -0.07 |
| 28.3 | A | 14, -0.28 | 1, -0.01 |
| 28.8 | A | 21, -0.36 | 4, -0.02 |
| 29.7 | A | 15, -0.27 | 1, 0.00 |
| 30.3 | A | 15, -0.28 | 3, -0.02 |
| 31.0 | A | 15, -0.30 | 1, 0.00 |
| 31.4 | A | 9, -0.16 | 1, 0.00 |
| 31.5 | A | 25, -0.51 | 0, 0.00 |
| 32.5 | A | 15, -0.29 | 1, 0.00 |
| 33.1 | A | 5, -0.15 | 0, 0.00 |
| 33.9 | A | 31, -0.64 | 0, 0.00 |
| 34.3 | A | 12, -0.24 | 0, 0.00 |
| 35.1 | A | 9, -0.19 | 0, 0.00 |
| 36.1 | A | 7, -0.17 | 0, 0.00 |
| 36.4 | A | 11, -0.24 | 1, 0.00 |
| 37.1 | A | 16, -0.36 | 0, 0.00 |
| 37.2 | A | 12, -0.32 | 0, 0.00 |
| 38.1 | A | 16, -0.31 | 0, 0.00 |
| 39.7 | A | 29, -0.48* | 0, 0.00 |
| 39.9 | A | 32, -0.90* | 0, 0.00 |
| 41.4 | A | 31, -0.69 | 0, 0.00 |
| 42.8 | A | 27, -0.62 | 0, 0.00 |
| 44.0 | A | 57, -1.45 | 0, 0.00 |
| 45.1 | A | 29, -0.82 | 15, -0.14 |
| 45.7 | A | 67, -1.95 | 0, 0.00 |
| 46.1 | A | 31, -0.90* | 0, 0.00 |
| 46.7 | A | 31, -1.08* | 0, 0.00 |
| 48.6 | A | 63, -1.35* | 0, 0.00 |
| 49.4 | A | 68, -1.55 | 1, -0.01 |
| 52.2 | A | 72, -2.06 | 2, -0.02 |
| 53.8 | A | 88, -2.67 | 0, 0.00 |
| 54.9 | A | 89, -2.75 | 0, 0.00 |
| 56.0 | A | 88, -2.82 | 0, 0.00 |
| 56.6 | A | 85, -2.64 | 0, 0.00 |
| 58.9 | A | 88, -2.92 | 0, 0.00 |
| 62.8 | A | 95, -3.38 | 0, 0.00 |
| 65.1 | A | 94, -3.50 | 0, 0.00 |
| 68.4 | A | 91, -3.56 | 0, 0.00 |
| 70.5 | A | 99, -3.97 | 0, 0.00 |
| 72.0 | A | 96, -3.94 | 0, 0.00 |
| 77.1 | A | 96, -4.22 | 0, 0.00 |
| 78.9 | A | 96, -4.31 | 0, 0.00 |
| 81.9 | A | 98, -4.57 | 0, 0.00 |
| 88.8 | A | 99, -5.02 | 0, 0.00 |
| 90.8 | A | 98, -5.11 | 0, 0.00 |
| 92.6 | A | 98, -5.19 | 0, 0.00 |
| 93.8 | A | 99, -5.30 | 0, 0.00 |
| 94.9 | A | 17, -1.02 | 83, -1.66 |
| 97.6 | A | 99, -5.52 | 0, 0.00 |
| 102.6 | A | 99, -5.80 | 0, 0.00 |
| 110.9 | A | 100, -6.33 | 0, 0.00 |
| 116.1 | A | 17, -1.20 | 83, -2.04 |
| 116.1 | A | 17, -1.20 | 83, -2.04 |
| 127.7 | A | 100, -7.29 | 0, 0.00 |
| 141.3 | A | 63, -5.37 | 37, -1.13 |
| 141.3 | A | 64, -5.40 | 36, -1.11 |
| 144.4 | A | 37, -3.23 | 63, -1.94 |
| 144.7 | A | 37, -3.23 | 63, -1.95 |
| 146.1 | A | 16, -1.45 | 84, -2.60 |
| 146.1 | A | 16, -1.45 | 84, -2.60 |
| 176.1 | A | 31, -3.95* | 69, -2.63 |
| 176.2 | A | 31, -3.80* | 69, -2.63 |
| 179.3 | A | 51, -5.00* | 49, -1.96 |
| 181.0 | A | 79, -8.51 | 21, -0.87 |
| 181.2 | A | 79, -8.47* | 21, -0.86 |
| 181.3 | A | 76, -8.61* | 24, -0.96 |
| 181.3 | A | 79, -8.40* | 21, -0.87 |
| 222.1 | A | 41, -3.75* | 59, -2.85 |
| 222.6 | A | 35, -4.47 | 65, -3.01 |
| 222.7 | A | 35, -4.07* | 65, -3.03 |
| 222.9 | A | 35, -4.40* | 65, -3.04 |
| 224.3 | A | 67, -9.85* | 33, -1.42 |
| 229.0 | A | 93, -12.55 | 7, -0.31 |
| 229.1 | A | 93, -12.45 | 7, -0.31 |
| 234.5 | A | 62, -8.58* | 38, -1.91 |
| 234.6 | A | 62, -8.62* | 38, -1.92 |
| 235.5 | A | 70, -8.66* | 30, -1.39 |
| 235.7 | A | 70, -8.76 | 30, -1.41 |
| 247.3 | A | 78, -11.23 | 22, -1.19 |
| 248.5 | A | 31, -4.93 | 69, -3.68 |
| 248.5 | A | 31, -4.95 | 69, -3.68 |
| 251.7 | A | 38, -5.69 | 62, -3.33 |
| 251.8 | A | 38, -5.70 | 62, -3.32 |
| 251.9 | A | 38, -5.67 | 62, -3.33 |
| 252.2 | A | 39, -5.78 | 61, -3.20 |
| 256.9 | A | 54, -7.45 | 46, -2.42 |
| 280.4 | A | 31, -5.20 | 69, -4.16 |
| 280.6 | A | 36, -6.27 | 64, -3.82 |
| 280.7 | A | 36, -6.29 | 64, -3.83 |
| 286.5 | A | 40, -6.80 | 60, -3.62 |
| 286.6 | A | 40, -6.78 | 60, -3.62 |
| 314.3 | A | 99, -17.87 | 1, -0.04 |
| 314.4 | A | 99, -17.87 | 1, -0.04 |
| 348.7 | A | 93, -18.71 | 7, -0.53 |
| 348.7 | A | 93, -18.72 | 7, -0.52 |
| 349.6 | A | 89, -18.05 | 11, -0.87 |
| 349.6 | A | 89, -18.06 | 11, -0.86 |
| 350.1 | A | 90, -18.21 | 10, -0.74 |
| 350.2 | A | 90, -18.24 | 10, -0.72 |
| 355.5 | A | 80, -16.13 | 20, -1.44 |
| 355.6 | A | 81, -16.15 | 19, -1.43 |
| 387.3 | A | 100, -22.08 | 0, -0.03 |
| 390.5 | A | 59, -14.56 | 41, -3.54 |
| 390.5 | A | 59, -14.56 | 41, -3.54 |
| 414.4 | A | 45, -13.14 | 55, -5.00 |
| 414.5 | A | 45, -13.13* | 55, -5.00 |
| 414.5 | A | 46, -13.18* | 54, -4.99 |
| 414.5 | A | 46, -13.16 | 54, -4.99 |
| 439.3 | A | 81, -20.10 | 19, -1.77 |
| 443.2 | A | 66, -14.23 | 34, -2.90 |
| 443.3 | A | 66, -14.23* | 34, -2.89 |
| 443.3 | A | 67, -13.95* | 33, -2.87 |
| 443.5 | A | 66, -14.24* | 34, -2.93 |
| 447.2 | A | 97, -25.58 | 3, -0.17 |
| 460.8 | A | 50, -12.17 | 50, -4.65 |
| 460.8 | A | 50, -12.17 | 50, -4.65 |
| 478.3 | A | 88, -24.07 | 12, -1.21 |
| 478.3 | A | 88, -24.06 | 12, -1.21 |
| 487.8 | A | 91, -25.59 | 9, -0.89 |
| 487.8 | A | 91, -25.60 | 9, -0.89 |
| 497.5 | A | 87, -24.57 | 13, -1.36 |
| 506.4 | A | 84, -24.08 | 16, -1.71 |
| 506.4 | A | 84, -24.09 | 16, -1.71 |
| 507.2 | A | 83, -23.93 | 17, -1.80 |
| 508.2 | A | 90, -26.24 | 10, -1.00 |
| 508.3 | A | 90, -26.22 | 10, -1.00 |
| 580.4 | A | 95, -31.62 | 5, -0.66 |
| 583.3 | A | 91, -30.06 | 9, -1.12 |
| 583.4 | A | 91, -30.07 | 9, -1.12 |
| 583.5 | A | 91, -30.06 | 9, -1.13 |
| 583.6 | A | 91, -30.07 | 9, -1.12 |
| 627.7 | A | 97, -34.81 | 3, -0.38 |
| 627.8 | A | 97, -34.81 | 3, -0.38 |
| 667.0 | A | 68, -25.81 | 32, -4.45 |
| 667.1 | A | 68, -25.79 | 32, -4.45 |
| 667.3 | A | 68, -25.84 | 32, -4.45 |
| 667.4 | A | 68, -25.83 | 32, -4.45 |
| 668.4 | A | 72, -27.48 | 28, -3.87 |
| 668.5 | A | 72, -27.49 | 28, -3.87 |
| 672.5 | A | 73, -28.66 | 27, -3.84 |
| 672.7 | A | 73, -28.63 | 27, -3.85 |
| 674.6 | A | 71, -26.94 | 29, -4.04 |
| 674.6 | A | 71, -26.95 | 29, -4.04 |
| 675.7 | A | 98, -37.96 | 2, -0.25 |
| 712.8 | A | 65, -26.14 | 35, -5.16 |
| 718.0 | A | 71, -28.64 | 29, -4.35 |
| 736.7 | A | 83, -33.72 | 17, -2.53 |
| 736.8 | A | 83, -33.71 | 17, -2.53 |
| 761.2 | A | 95, -41.40 | 5, -0.72 |
| 761.2 | A | 95, -41.40 | 5, -0.72 |
| 800.5 | A | 90, -40.44 | 10, -1.69 |
| 800.5 | A | 90, -40.43 | 10, -1.69 |
| 800.9 | A | 90, -40.46 | 10, -1.69 |
| 800.9 | A | 90, -40.45 | 10, -1.69 |
| 830.6 | A | 74, -34.57 | 26, -4.42 |
| 830.7 | A | 74, -34.57 | 26, -4.43 |
| 1604.5 | A | 100, -91.78 | 0, 0.00 |
| 1605.1 | A | 100, -91.81 | 0, 0.00 |
| 1605.2 | A | 100, -91.82 | 0, 0.00 |
| 1605.7 | A | 100, -91.84 | 0, 0.00 |
| 1606.3 | A | 100, -91.88 | 0, 0.00 |
| 1608.3 | A | 100, -91.99 | 0, 0.00 |

For a small change of mass, or a mode that the element dominates, and unless the mode mixes with a near one of its own symmetry, a shift is close to ω[√(1 − s(1 − m/m′)) − 1], where m and m′ are the two masses and s is the element's share of the kinetic energy. That is exact for a diatomic molecule, and for any mode to first order in the change of mass. For the mode at 1608 cm⁻¹ (A) with ¹⁸O that is 1608.3 × [√(1 − 1.000 × 0.1111) − 1] = -91.99 cm⁻¹, against -91.99 from the whole matrix. The shifts are harmonic, and leave out the change of volume and the disorder of a mixture of isotopes.

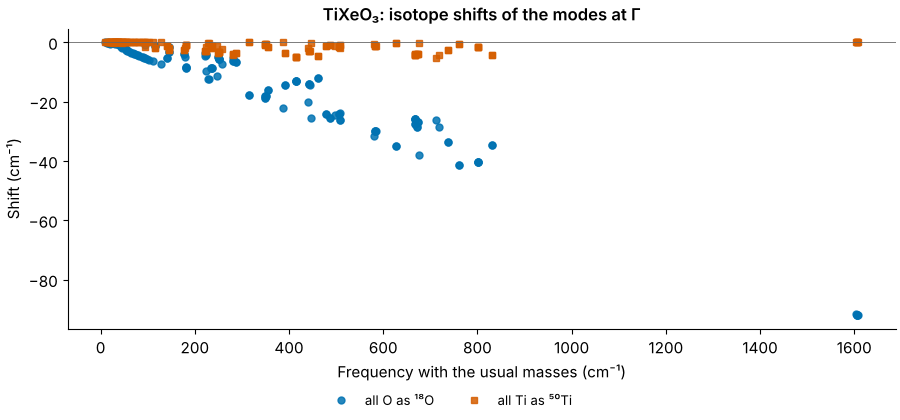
How far each real mode at Γ of polymorph S7 of TiXeO3 moves when all atoms of one element are given another isotope's mass.
